# Photoelasticity: TaVAu2O6, polymorph F2

The nominal charges in TaVAu2O6 are Ta +5, V +5, Au +1 and O -2.

The state of this polymorph that was run is F2-1.

The modes are from r²SCAN+rVV10, and the response to a field from r²SCAN, in our DFT code.

A strain changes the refractive indices. The photoelastic tensor p is the slope of the inverse of ε∞ against the strain.

The relaxed cell was strained in each of the six ways, in both senses, with the atoms held at their fractional places. The stress in GPa, positive in tension, and the forces in eV/Å are from r²SCAN+rVV10 on a mesh of 7×6×4 k-points. ε∞ is from r²SCAN on a mesh of 5×5×3. That was only the starting mesh: at a gap of 0.82 eV our DFT code was left to choose the final one, which needn't settle ε∞ itself, and a finer start needn't end on a finer mesh. Shears are engineering strains, and tensors are listed as xx, yy, zz, yz, xz and xy. Our DFT code returned:

```
strain xx +1%
stress 5.2080 1.0938 1.3809 0.0000 -0.1040 0.0000
ε∞ 7.451773 8.828529 7.661601 0.000000 -0.303347 0.000000
O1 -0.01741 -0.05723 -0.03289
O2 0.10050 0.00000 -0.20591
O3 0.00000 0.00000 0.00000
O4 0.00000 0.00000 0.00000
O5 0.40772 0.00000 0.15460
O6 -0.40772 0.00000 -0.15460
O7 0.01741 0.05723 0.03289
O8 0.01741 -0.05723 0.03289
O9 -0.01741 0.05723 -0.03289
O10 -0.20203 0.00000 0.02395
O11 -0.10050 0.00000 0.20591
O12 0.20203 0.00000 -0.02395
V1 -0.44637 0.00000 -0.01302
V2 0.44637 0.00000 0.01302
Ta1 0.20564 0.00000 -0.10769
Ta2 -0.20564 0.00000 0.10769
Au1 0.00000 0.00000 0.00000
Au2 0.00000 0.00000 0.00000
Au3 0.00000 -0.00365 0.00000
Au4 0.00000 0.00365 0.00000

strain xx -1%
stress -5.6743 -1.1631 -1.4810 0.0000 0.1145 0.0000
ε∞ 7.353788 9.027324 7.805000 0.000000 -0.309505 0.000000
O1 0.03457 0.05993 0.03779
O2 -0.09383 0.00000 0.23029
O3 0.00000 0.00000 0.00000
O4 0.00000 0.00000 0.00000
O5 -0.45362 0.00000 -0.16901
O6 0.45362 0.00000 0.16901
O7 -0.03457 -0.05993 -0.03779
O8 -0.03457 0.05992 -0.03779
O9 0.03457 -0.05992 0.03779
O10 0.22613 0.00000 -0.01925
O11 0.09383 0.00000 -0.23029
O12 -0.22613 0.00000 0.01925
V1 0.49856 0.00000 0.01572
V2 -0.49856 0.00000 -0.01572
Ta1 -0.23006 0.00000 0.11969
Ta2 0.23006 0.00000 -0.11969
Au1 0.00000 0.00000 0.00000
Au2 0.00000 0.00000 0.00000
Au3 0.00000 0.00561 0.00000
Au4 0.00000 -0.00561 0.00000

strain yy +1%
stress 1.0913 2.9062 1.0593 0.0000 0.2257 0.0000
ε∞ 7.359442 8.747330 7.651318 0.000000 -0.297227 0.000000
O1 0.07887 -0.12049 -0.05051
O2 0.03910 0.00000 -0.03924
O3 0.00000 0.00000 0.00000
O4 0.00000 0.00000 0.00000
O5 0.03222 0.00000 0.00624
O6 -0.03222 0.00000 -0.00624
O7 -0.07887 0.12049 0.05051
O8 -0.07887 -0.12049 0.05051
O9 0.07887 0.12049 -0.05051
O10 0.00886 0.00000 0.04690
O11 -0.03910 0.00000 0.03924
O12 -0.00886 0.00000 -0.04690
V1 0.17676 0.00000 -0.18416
V2 -0.17676 0.00000 0.18416
Ta1 -0.14331 0.00000 -0.13357
Ta2 0.14331 0.00000 0.13357
Au1 0.00000 0.00000 0.00000
Au2 0.00000 0.00000 0.00000
Au3 0.00000 0.01006 0.00000
Au4 0.00000 -0.01006 0.00000

strain yy -1%
stress -1.1657 -3.1279 -1.1367 0.0000 -0.2417 0.0000
ε∞ 7.441984 9.117806 7.810143 0.000000 -0.313449 0.000000
O1 -0.08927 0.13017 0.05452
O2 -0.04079 0.00000 0.04201
O3 0.00000 0.00000 0.00000
O4 0.00000 0.00000 0.00000
O5 -0.03412 0.00000 -0.00660
O6 0.03412 0.00000 0.00660
O7 0.08927 -0.13017 -0.05452
O8 0.08928 0.13017 -0.05452
O9 -0.08928 -0.13017 0.05452
O10 -0.01156 0.00000 -0.05092
O11 0.04079 0.00000 -0.04201
O12 0.01156 0.00000 0.05092
V1 -0.19035 0.00000 0.19987
V2 0.19035 0.00000 -0.19987
Ta1 0.15792 0.00000 0.14196
Ta2 -0.15792 0.00000 -0.14196
Au1 0.00000 0.00000 0.00000
Au2 0.00000 0.00000 0.00000
Au3 0.00000 -0.01210 0.00000
Au4 0.00000 0.01210 0.00000

strain zz +1%
stress 1.3898 1.0595 2.4896 0.0000 0.1197 0.0000
ε∞ 7.392818 8.916863 7.645286 0.000000 -0.268705 0.000000
O1 0.04174 -0.02292 0.02531
O2 0.20286 0.00000 -0.16509
O3 0.00000 0.00000 0.00000
O4 0.00000 0.00000 0.00000
O5 0.02269 0.00000 0.10542
O6 -0.02269 0.00000 -0.10542
O7 -0.04174 0.02292 -0.02531
O8 -0.04174 -0.02292 -0.02532
O9 0.04174 0.02292 0.02532
O10 0.02840 0.00000 0.49794
O11 -0.20286 0.00000 0.16509
O12 -0.02840 0.00000 -0.49794
V1 0.11861 0.00000 0.41454
V2 -0.11861 0.00000 -0.41454
Ta1 0.09640 0.00000 -0.08692
Ta2 -0.09640 0.00000 0.08692
Au1 0.00000 0.00000 0.00000
Au2 0.00000 0.00000 0.00000
Au3 0.00000 0.00408 0.00000
Au4 0.00000 -0.00408 0.00000

strain zz -1%
stress -1.4714 -1.1366 -2.6528 0.0000 -0.1192 0.0000
ε∞ 7.407901 8.937882 7.816053 0.000000 -0.342579 0.000000
O1 -0.04555 0.02313 -0.02776
O2 -0.21145 0.00000 0.17059
O3 0.00000 0.00000 0.00000
O4 0.00000 0.00000 0.00000
O5 -0.02015 0.00000 -0.11083
O6 0.02015 0.00000 0.11083
O7 0.04555 -0.02313 0.02776
O8 0.04555 0.02313 0.02776
O9 -0.04555 -0.02313 -0.02776
O10 -0.03830 0.00000 -0.54619
O11 0.21145 0.00000 -0.17059
O12 0.03830 0.00000 0.54619
V1 -0.12886 0.00000 -0.46185
V2 0.12886 0.00000 0.46185
Ta1 -0.09770 0.00000 0.07967
Ta2 0.09770 0.00000 -0.07967
Au1 0.00000 0.00000 0.00000
Au2 0.00000 0.00000 0.00000
Au3 0.00000 -0.00374 0.00000
Au4 0.00000 0.00374 0.00000

strain yz +2%
stress -0.0356 -0.0781 -0.0455 1.8975 -0.0030 0.3415
ε∞ 7.402476 8.925543 7.739818 -0.025672 -0.307008 0.024156
O1 0.07356 -0.10604 -0.01597
O2 -0.00083 -0.05981 0.00344
O3 0.00000 0.00000 0.00000
O4 0.00000 0.00000 0.00000
O5 -0.00064 0.03380 -0.00021
O6 0.00064 -0.03380 0.00021
O7 -0.07356 0.10604 0.01597
O8 0.08652 0.11062 -0.01112
O9 -0.08652 -0.11062 0.01112
O10 -0.00057 0.03348 -0.00054
O11 0.00083 0.05981 -0.00344
O12 0.00057 -0.03348 0.00054
V1 -0.00593 -0.42694 0.00686
V2 0.00593 0.42694 -0.00686
Ta1 0.00666 -0.35058 -0.00319
Ta2 -0.00666 0.35058 0.00319
Au1 0.00000 0.00000 0.00000
Au2 0.00000 0.00000 0.00000
Au3 0.09323 0.00031 0.02587
Au4 -0.09323 -0.00031 -0.02587

strain yz -2%
stress -0.0356 -0.0781 -0.0455 -1.8975 -0.0030 -0.3415
ε∞ 7.402800 8.925552 7.740053 0.025938 -0.306886 -0.024352
O1 -0.08652 0.11062 0.01112
O2 -0.00083 0.05981 0.00344
O3 0.00000 0.00000 0.00000
O4 0.00000 0.00000 0.00000
O5 -0.00064 -0.03380 -0.00021
O6 0.00064 0.03380 0.00021
O7 0.08652 -0.11062 -0.01112
O8 -0.07356 -0.10603 0.01597
O9 0.07356 0.10603 -0.01597
O10 -0.00056 -0.03347 -0.00054
O11 0.00083 -0.05981 -0.00344
O12 0.00056 0.03347 0.00054
V1 -0.00593 0.42693 0.00685
V2 0.00593 -0.42693 -0.00685
Ta1 0.00666 0.35058 -0.00319
Ta2 -0.00666 -0.35058 0.00319
Au1 0.00000 0.00000 0.00000
Au2 0.00000 0.00000 0.00000
Au3 -0.09323 0.00031 -0.02586
Au4 0.09323 -0.00031 0.02586

strain xz +2%
stress -0.3024 0.4378 0.1924 0.0000 1.9927 0.0000
ε∞ 7.375621 8.901404 7.753445 0.000000 -0.290273 0.000000
O1 -0.04021 0.05459 0.07226
O2 -0.57016 0.00000 0.29307
O3 0.00000 0.00000 0.00000
O4 0.00000 0.00000 0.00000
O5 0.11928 0.00000 -0.08745
O6 -0.11928 0.00000 0.08745
O7 0.04021 -0.05459 -0.07226
O8 0.04021 0.05459 -0.07226
O9 -0.04021 -0.05459 0.07226
O10 -0.05632 0.00000 0.14010
O11 0.57016 0.00000 -0.29307
O12 0.05632 0.00000 -0.14010
V1 0.04764 0.00000 0.20901
V2 -0.04764 0.00000 -0.20901
Ta1 -0.65064 0.00000 -0.00134
Ta2 0.65064 0.00000 0.00134
Au1 0.00000 0.00000 0.00000
Au2 0.00000 0.00000 0.00000
Au3 0.00000 0.01366 0.00000
Au4 0.00000 -0.01366 0.00000

strain xz -2%
stress 0.1391 -0.4969 -0.2856 0.0000 -1.9590 0.0000
ε∞ 7.429046 8.950571 7.703291 0.000000 -0.319608 0.000000
O1 0.03893 -0.05568 -0.07670
O2 0.51730 0.00000 -0.26816
O3 0.00000 0.00000 0.00000
O4 0.00000 0.00000 0.00000
O5 -0.10514 0.00000 0.06398
O6 0.10514 0.00000 -0.06398
O7 -0.03893 0.05568 0.07670
O8 -0.03893 -0.05568 0.07670
O9 0.03893 0.05568 -0.07670
O10 0.06136 0.00000 -0.15160
O11 -0.51730 0.00000 0.26816
O12 -0.06136 0.00000 0.15160
V1 -0.05029 0.00000 -0.21148
V2 0.05029 0.00000 0.21148
Ta1 0.62507 0.00000 0.00489
Ta2 -0.62507 0.00000 -0.00489
Au1 0.00000 0.00000 0.00000
Au2 0.00000 0.00000 0.00000
Au3 0.00000 -0.01430 0.00000
Au4 0.00000 0.01430 0.00000

strain xy +2%
stress -0.0251 -0.0583 -0.0228 0.3415 -0.0076 1.5068
ε∞ 7.401073 8.916402 7.727249 0.026267 -0.305169 0.035927
O1 -0.02003 0.16887 0.08604
O2 -0.00208 0.03724 0.00097
O3 0.00000 0.00000 0.00000
O4 0.00000 0.00000 0.00000
O5 0.00174 -0.03193 0.00071
O6 -0.00174 0.03193 -0.00071
O7 0.02003 -0.16887 -0.08604
O8 -0.00831 -0.16045 0.08410
O9 0.00831 0.16045 -0.08410
O10 -0.00279 0.02549 -0.00173
O11 0.00208 -0.03724 -0.00097
O12 0.00279 -0.02549 0.00173
V1 -0.00713 0.28072 0.00392
V2 0.00713 -0.28072 -0.00392
Ta1 0.01120 -0.54367 0.01025
Ta2 -0.01120 0.54367 -0.01025
Au1 0.00000 0.00000 0.00000
Au2 0.00000 0.00000 0.00000
Au3 -0.05429 -0.00016 0.01929
Au4 0.05429 0.00016 -0.01929

strain xy -2%
stress -0.0251 -0.0583 -0.0228 -0.3415 -0.0076 -1.5068
ε∞ 7.400950 8.916431 7.727200 -0.026175 -0.304884 -0.036034
O1 0.00830 -0.16045 -0.08411
O2 -0.00208 -0.03723 0.00097
O3 0.00000 0.00000 0.00000
O4 0.00000 0.00000 0.00000
O5 0.00174 0.03193 0.00071
O6 -0.00174 -0.03193 -0.00071
O7 -0.00830 0.16045 0.08411
O8 0.02003 0.16886 -0.08604
O9 -0.02003 -0.16886 0.08604
O10 -0.00279 -0.02549 -0.00173
O11 0.00208 0.03723 -0.00097
O12 0.00279 0.02549 0.00173
V1 -0.00713 -0.28072 0.00391
V2 0.00713 0.28072 -0.00391
Ta1 0.01120 0.54367 0.01025
Ta2 -0.01120 -0.54367 -0.01025
Au1 0.00000 0.00000 0.00000
Au2 0.00000 0.00000 0.00000
Au3 0.05429 -0.00016 -0.01929
Au4 -0.05429 0.00016 0.01929
```

For the strain xx, ε∞ xx has the slope (7.451773 − 7.353788)/0.02 = 4.8993. The slope of the inverse is −ε∞⁻¹ (slope) ε∞⁻¹. Here and for the indices, ε∞ is the unstrained one of the permittivity's run, from a mesh of 7×7×4, whose xx, yy, zz, yz, xz and xy are 7.3984, 8.9074, 7.7226, 0.0000, -0.3044, 0.0000. With the light's pairs xx, yy, zz, yz, xz and xy as rows and the strains as columns, and averaged over the symmetry, p with the atoms held is:

```
-0.090   0.075   0.009   0.000   0.023   0.000
 0.125   0.233   0.013   0.000   0.015   0.000
 0.120   0.133   0.139   0.000  -0.022   0.000
 0.000   0.000   0.000   0.018   0.000  -0.020
-0.004  -0.006  -0.059   0.000  -0.013   0.000
 0.000   0.000   0.000  -0.018   0.000  -0.028
```

The strain's forces shift the atoms by the inverse of the force constants times those forces, and the Raman tensors turn the shifts into a further change of ε∞, 4π/V times their product. That adds:

```
 0.142   0.058   0.116   0.000  -0.038   0.000
 0.044   0.064   0.111   0.000  -0.034   0.000
 0.063   0.072   0.171   0.000  -0.047   0.000
 0.000   0.000   0.000   0.000   0.000  -0.009
-0.024   0.017   0.032   0.000   0.005   0.000
 0.000   0.000   0.000   0.010   0.000   0.011
```

So the whole tensor is:

```
 0.052   0.133   0.125   0.000  -0.015   0.000
 0.169   0.297   0.124   0.000  -0.019   0.000
 0.184   0.205   0.310   0.000  -0.069   0.000
 0.000   0.000   0.000   0.018   0.000  -0.029
-0.028   0.011  -0.026   0.000  -0.007   0.000
 0.000   0.000   0.000  -0.008   0.000  -0.017
```

The strain yy was repeated from a mesh of 7×7×4, which returned these values of ε∞ for its two senses:

```
7.359952 8.738809 7.647820 0.000000 -0.295994 0.000000
7.442287 9.094820 7.805215 0.000000 -0.311752 0.000000
```

Its largest entry is p₃₃ = 0.310. The entries with the atoms held miss the crystal's symmetry by up to 0.0002, the tests of the frequencies move the ions' part by up to 0.0005, and an error of 1% in every Raman tensor, half of the largest change that the finer mesh made in a tensor's square, by up to 0.0021. That repeat moves its column by up to 0.0091. In quadrature, and rounded up, that is ±0.010. The cutoff and the size of the strains weren't tested.

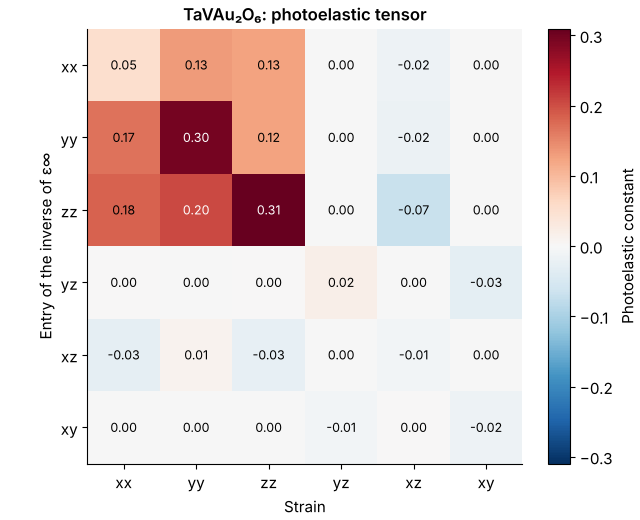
The photoelastic constants of polymorph F2 of TaVAu2O6, with the atoms free: the change of each entry of the inverse of ε∞ for each strain.

The same stresses and forces give the elastic constants in GPa, with the atoms free:

```
321.3  108.6   69.3    0.0   20.0    0.0
108.6  213.1   63.0    0.0    8.4    0.0
 69.3   63.0   84.6    0.0    7.2    0.0
  0.0    0.0    0.0   47.6    0.0    0.0
 20.0    8.4    7.2    0.0   36.9    0.0
  0.0    0.0    0.0    0.0    0.0   26.5
```

Their inverse gives the strains for a pressure of 1 GPa as -0.0523, -0.1408, -1.0577, 0.0000, 0.2670, 0.0000%. Through p, ε∞ then changes by 0.08792, 0.14820 and 0.23059 along x, y and z, and over 2n that is 0.01616, 0.02483 and 0.04149 in the index for each GPa.

Sound bends light in proportion to n⁶p²/ρv³. The density ρ is 9015 kg/m³, and the speed v of a compression along each axis, taken as √(C/ρ) with that axis's own constant, is 5970, 4861 and 3063 m/s. With the light's polarisation as rows and the sound's direction as columns, the figures in 10⁻¹⁵ s³/kg are:

```
  0.56    6.92   24.50
 10.55   60.19   41.91
  8.09   18.64  170.57
```

That leaves out the coupling to shear waves along an axis of low symmetry.

The error bars are numerical, and rounded up. They leave out the functional's own error, which is usually the larger, and all effects of temperature.

These are this log's own runs. The modes and the unstrained crystal's tensors are from those of the earlier logs, whose wall times name their builds.

```
Our DFT code, r²SCAN+rVV10, the stress and forces of a strained cell: 20 atoms (C2/m at rest), 7×6×4 k-points, 500 eV, 5 s (median of 12 runs) on one NVIDIA H100 GPU
Our DFT code, r²SCAN, ε∞ of a strained cell: 20 atoms (C2/m at rest), 5×5×3 k-points, 500 eV, 157 s (median of 12 runs) on one NVIDIA H100 GPU
Our DFT code, r²SCAN, ε∞ of a strained cell, from a finer mesh: 20 atoms (C2/m at rest), 7×7×4 k-points, 500 eV, 6.7 min (median of 2 runs) on one NVIDIA H100 GPU
```
